# Isotope shifts of the vibrations: Cs6KTlZn6Au4Cl24, polymorph F1

The nominal charges in Cs6KTlZn6Au4Cl24 are Cs +1, K +1, Tl +1, Zn +2, Au +1 and Cl -1.

The state of this polymorph that was run is F1-1.

The modes are from r²SCAN+rVV10, in our DFT code.

Changing an isotope changes the masses and leaves the force constants alone, so the shifts show which atoms each line belongs to. The dynamical matrix was built again from the force constants that were calculated for the vibrations at Γ, with each of the elements below in turn given another mass, and modes were paired by the overlap of their eigenvectors. A star marks a pair whose squared overlap is under 0.7, where the new mass mixes neighbouring modes and the shift means little. The masses are physical constants.

| Element | Usual mass (amu) | Substituted mass (amu) |
| --- | --- | --- |
| Cl | 35.450 | 36.966 |
| K | 39.098 | 40.962 |
| Zn | 65.380 | 67.925 |

| cm⁻¹ | Symmetry | Cl's share (%), and shift with ³⁷Cl (cm⁻¹) | K's share (%), and shift with ⁴¹K (cm⁻¹) | Zn's share (%), and shift with ⁶⁸Zn (cm⁻¹) |
| --- | --- | --- | --- | --- |
| 16.1 | A | 20, -0.07 | 0, 0.00 | 5, -0.01 |
| 20.7 | A | 23, -0.10 | 1, -0.01 | 7, -0.03 |
| 22.8 | A | 29, -0.14 | 1, -0.01 | 7, -0.03 |
| 24.2 | A | 21, -0.11 | 1, 0.00 | 9, -0.04 |
| 24.8 | A | 24, -0.13 | 0, 0.00 | 2, -0.01 |
| 26.0 | A | 18, -0.10 | 1, -0.01 | 5, -0.03 |
| 26.8 | A | 23, -0.13 | 1, -0.01 | 8, -0.04 |
| 27.2 | A | 19, -0.11 | 1, -0.01 | 6, -0.03 |
| 28.0 | A | 24, -0.14 | 2, -0.01 | 3, -0.02 |
| 31.0 | A | 21, -0.14 | 3, -0.02 | 6, -0.04 |
| 32.9 | A | 19, -0.14 | 0, 0.00 | 5, -0.03 |
| 34.1 | A | 20, -0.15 | 0, 0.00 | 5, -0.03 |
| 35.0 | A | 25, -0.18 | 0, 0.00 | 9, -0.06 |
| 35.8 | A | 24, -0.19 | 2, -0.02 | 9, -0.07 |
| 36.1 | A | 24, -0.18 | 1, -0.01 | 7, -0.05 |
| 39.1 | A | 17, -0.14 | 0, 0.00 | 11, -0.08 |
| 40.0 | A | 20, -0.17 | 0, 0.00 | 11, -0.08 |
| 41.1 | A | 19, -0.17 | 1, -0.01 | 12, -0.10 |
| 42.9 | A | 24, -0.22 | 1, -0.01 | 11, -0.09 |
| 44.0 | A | 21, -0.20 | 2, -0.02 | 8, -0.07 |
| 44.7 | A | 20, -0.19 | 1, -0.02 | 11, -0.10 |
| 45.3 | A | 22, -0.22 | 1, -0.01 | 9, -0.08 |
| 46.0 | A | 24, -0.23 | 2, -0.02 | 14, -0.12 |
| 48.1 | A | 13, -0.14 | 1, -0.01 | 2, -0.02 |
| 48.9 | A | 27, -0.27 | 2, -0.03 | 18, -0.17 |
| 49.7 | A | 28, -0.30 | 0, 0.00 | 15, -0.15 |
| 51.4 | A | 23, -0.24 | 0, 0.00 | 16, -0.16 |
| 53.2 | A | 15, -0.19 | 1, -0.01 | 8, -0.08 |
| 54.3 | A | 32, -0.37 | 4, -0.06 | 5, -0.05 |
| 54.7 | A | 22, -0.25 | 4, -0.05 | 13, -0.14 |
| 57.3 | A | 27, -0.34 | 1, -0.02 | 15, -0.18 |
| 57.9 | A | 44, -0.54 | 2, -0.02 | 24, -0.26 |
| 58.9 | A | 37, -0.46 | 1, -0.01 | 22, -0.25 |
| 60.2 | A | 26, -0.33 | 2, -0.03 | 21, -0.25 |
| 61.4 | A | 32, -0.40 | 1, -0.02 | 10, -0.12 |
| 62.5 | A | 37, -0.50 | 6, -0.09 | 28, -0.33 |
| 63.2 | A | 45, -0.58 | 2, -0.03 | 27, -0.32 |
| 64.4 | A | 33, -0.45 | 3, -0.05 | 28, -0.35 |
| 67.2 | A | 45, -0.63 | 2, -0.03 | 12, -0.15 |
| 67.9 | A | 26, -0.37 | 3, -0.05 | 18, -0.24 |
| 71.2 | A | 52, -0.79 | 1, -0.01 | 29, -0.41 |
| 71.7 | A | 44, -0.68 | 3, -0.06 | 18, -0.24 |
| 72.4 | A | 42, -0.61 | 10, -0.16 | 19, -0.26 |
| 75.1 | A | 43, -0.68 | 1, -0.01 | 25, -0.36 |
| 77.8 | A | 51, -0.83 | 2, -0.03 | 17, -0.27 |
| 79.1 | A | 40, -0.68 | 1, -0.01 | 32, -0.48 |
| 80.2 | A | 59, -0.96 | 2, -0.04 | 15, -0.24 |
| 81.9 | A | 60, -1.01 | 0, -0.01 | 26, -0.40 |
| 84.0 | A | 47, -0.84 | 8, -0.15 | 32, -0.52 |
| 85.1 | A | 61, -1.08 | 8, -0.17 | 21, -0.34 |
| 86.3 | A | 67, -1.21 | 3, -0.06 | 19, -0.32 |
| 87.4 | A | 51, -0.94 | 3, -0.06 | 23, -0.38 |
| 89.8 | A | 68, -1.29 | 4, -0.08 | 14, -0.24 |
| 90.0 | A | 58, -1.08 | 2, -0.04 | 21, -0.36 |
| 91.1 | A | 68, -1.29 | 2, -0.04 | 15, -0.26 |
| 92.3 | A | 69, -1.33 | 6, -0.13 | 13, -0.24 |
| 94.7 | A | 68, -1.34 | 4, -0.08 | 13, -0.23 |
| 97.2 | A | 58, -1.16 | 13, -0.31 | 12, -0.23 |
| 98.0 | A | 52, -1.05 | 3, -0.07 | 31, -0.57 |
| 101.6 | A | 79, -1.65 | 2, -0.05 | 6, -0.12 |
| 102.3 | A | 73, -1.54 | 1, -0.02 | 15, -0.30 |
| 106.4 | A | 88, -1.96 | 4, -0.11 | 3, -0.07 |
| 107.4 | A | 64, -1.46 | 8, -0.18 | 19, -0.40 |
| 108.7 | A | 85, -1.91 | 1, -0.02 | 4, -0.09 |
| 109.8 | A | 77, -1.74 | 0, 0.00 | 15, -0.29 |
| 111.0 | A | 71, -1.65 | 2, -0.04 | 22, -0.46 |
| 112.3 | A | 78, -1.80 | 1, -0.03 | 15, -0.32 |
| 114.0 | A | 83, -1.95 | 1, -0.04 | 7, -0.15 |
| 115.0 | A | 77, -1.82 | 7, -0.18 | 11, -0.23 |
| 118.1 | A | 85, -2.08 | 1, -0.05 | 7, -0.16 |
| 119.8 | A | 80, -2.00 | 2, -0.07 | 12, -0.29 |
| 121.2 | A | 78, -1.97 | 1, -0.06 | 16, -0.36 |
| 122.0 | A | 74, -1.87 | 7, -0.19 | 15, -0.34 |
| 125.7 | A | 77, -2.00 | 5, -0.17 | 6, -0.15 |
| 126.8 | A | 76, -1.98 | 6, -0.16 | 14, -0.33 |
| 128.8 | A | 81, -2.16 | 1, -0.03 | 11, -0.26 |
| 132.7 | A | 73, -2.02 | 11, -0.35 | 13, -0.31 |
| 133.6 | A | 83, -2.29 | 3, -0.10 | 6, -0.16 |
| 136.2 | A | 82, -2.29 | 5, -0.16 | 6, -0.16 |
| 136.8 | A | 81, -2.31 | 3, -0.10 | 10, -0.27 |
| 138.4 | A | 82, -2.33 | 3, -0.08 | 11, -0.28 |
| 140.6 | A | 81, -2.36 | 5, -0.20 | 8, -0.22 |
| 141.3 | A | 85, -2.48 | 2, -0.06 | 9, -0.23 |
| 143.2 | A | 85, -2.53 | 1, -0.03 | 10, -0.27 |
| 146.6 | A | 84, -2.54 | 6, -0.21 | 7, -0.19 |
| 149.4 | A | 85, -2.63 | 4, -0.13 | 7, -0.21 |
| 150.0 | A | 88, -2.74 | 1, -0.02 | 6, -0.15 |
| 151.7 | A | 86, -2.71 | 6, -0.22 | 2, -0.05 |
| 154.2 | A | 74, -2.32 | 18, -0.59 | 6, -0.18 |
| 162.0 | A | 57, -1.76* | 40, -1.45 | 1, -0.02 |
| 163.2 | A | 92, -3.21* | 1, -0.02 | 4, -0.13 |
| 203.1 | A | 79, -3.31 | 0, 0.00 | 21, -0.80 |
| 223.1 | A | 75, -3.47 | 0, 0.00 | 25, -1.04 |
| 227.5 | A | 79, -3.70 | 0, 0.00 | 21, -0.91 |
| 235.9 | A | 79, -3.88 | 0, 0.00 | 21, -0.93 |
| 239.6 | A | 75, -3.71 | 0, 0.00 | 25, -1.10 |
| 243.2 | A | 79, -4.00 | 0, 0.00 | 21, -0.98 |
| 244.7 | A | 74, -3.74 | 0, 0.00 | 25, -1.13 |
| 253.5 | A | 76, -3.99 | 0, 0.00 | 24, -1.15 |
| 256.5 | A | 79, -4.15 | 0, 0.00 | 21, -0.98 |
| 264.8 | A | 84, -4.62 | 0, 0.00 | 15, -0.74 |
| 271.1 | A | 81, -4.65 | 0, -0.01 | 16, -0.91 |
| 274.5 | A | 75, -4.21 | 0, 0.00 | 24, -1.15 |
| 276.0 | A | 78, -4.46 | 0, 0.00 | 22, -1.14 |
| 277.5 | A | 89, -5.16 | 0, 0.00 | 9, -0.63 |
| 278.3 | A | 82, -4.68 | 0, 0.00 | 17, -0.72 |
| 298.3 | A | 87, -5.35 | 0, 0.00 | 13, -0.71 |
| 302.8 | A | 83, -5.38 | 0, 0.00 | 16, -0.99 |
| 304.0 | A | 91, -5.58 | 0, 0.00 | 5, -0.12 |
| 304.6 | A | 80, -5.00 | 0, 0.00 | 20, -1.21 |
| 307.5 | A | 97, -6.19 | 0, 0.00 | 1, -0.09 |
| 312.1 | A | 78, -5.03 | 0, 0.00 | 22, -1.30 |
| 314.2 | A | 76, -5.42 | 0, 0.00 | 23, -1.70 |
| 316.1 | A | 73, -4.54 | 0, 0.00 | 26, -1.53 |
| 318.7 | A | 73, -4.54 | 0, 0.00 | 25, -1.22 |
| 319.9 | A | 81, -5.35 | 0, 0.00 | 1, -0.18 |
| 322.5 | A | 63, -4.22 | 0, 0.00 | 36, -2.07 |
| 325.7 | A | 64, -4.28 | 0, -0.01 | 35, -2.15 |
| 329.2 | A | 77, -5.23 | 0, 0.00 | 2, -0.10 |
| 336.6 | A | 75, -5.19 | 0, 0.00 | 4, -0.32 |
| 339.1 | A | 72, -5.05 | 0, 0.00 | 24, -1.58 |
| 341.1 | A | 76, -5.33 | 0, 0.00 | 10, -0.50 |
| 351.0 | A | 67, -4.80 | 0, 0.00 | 32, -2.02 |

For a small change of mass, or a mode that the element dominates, and unless the mode mixes with a near one of its own symmetry, a shift is close to ω[√(1 − s(1 − m/m′)) − 1], where m and m′ are the two masses and s is the element's share of the kinetic energy. That is exact for a diatomic molecule, and for any mode to first order in the change of mass. For the mode at 308 cm⁻¹ (A) with ³⁷Cl that is 307.5 × [√(1 − 0.970 × 0.0410) − 1] = -6.18 cm⁻¹, against -6.19 from the whole matrix. The shifts are harmonic, and leave out the change of volume and the disorder of a mixture of isotopes.

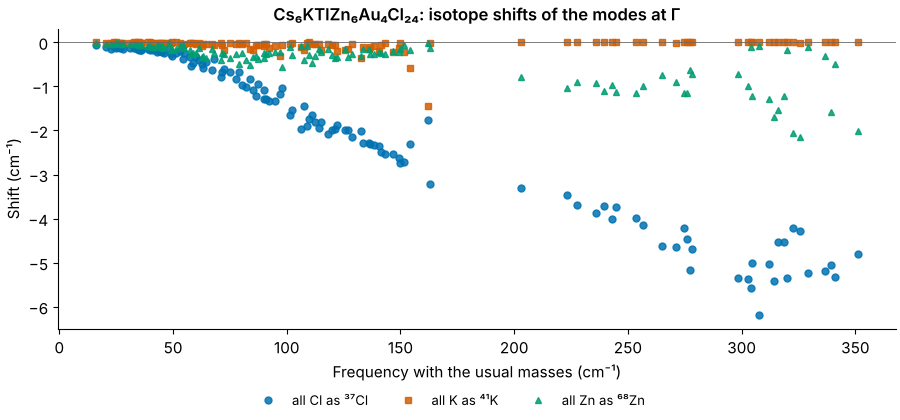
How far each real mode at Γ of polymorph F1 of Cs6KTlZn6Au4Cl24 moves when all atoms of one element are given another isotope's mass.
